# The Hubbard U and Hund's J: Sr6Ti3Ge2RuO18, polymorph F1

The nominal charges in Sr6Ti3Ge2RuO18 are Sr +2, Ti +4, Ge +4, Ru +4 and O -2.

Semilocal functionals spread the electrons of a partly filled d or f shell too far, because each electron partly repels itself. DFT+U adds a penalty on fractional occupations of that shell, and its strength U has to come from somewhere. Here it is calculated in two ways, in VASP 6.6.1 with r²SCAN.

The structure is state F1-2 of polymorph F1. These are its lattice vectors in Å, and its atoms with their fractional coordinates:

```
   4.7404   -8.1970   -0.0008
   4.7404    8.1970   -0.0008
  -3.1732    0.0000    8.9277
1 O 0.6213 0.9567 0.8704
2 O 0.9577 0.1251 0.8692
3 O 0.7901 0.7902 0.8707
4 O 0.5344 0.5385 0.6201
5 O 0.8764 0.7100 0.6196
6 O 0.7074 0.3750 0.6218
7 O 0.4534 0.1236 0.3726
8 O 0.7916 0.2927 0.3707
9 O 0.6238 0.9599 0.3758
10 O 0.8760 0.2084 0.6257
11 O 0.2022 0.3710 0.6262
12 O 0.0399 0.0436 0.6226
13 O 0.7902 0.7901 0.3707
14 O 0.1251 0.9577 0.3692
15 O 0.9567 0.6213 0.3704
16 O 0.7103 0.3725 0.1256
17 O 0.0402 0.5388 0.1270
18 O 0.8765 0.2122 0.1244
19 O 0.1170 0.4546 0.3723
20 O 0.4509 0.6195 0.3730
21 O 0.2852 0.2838 0.3708
22 O 0.0436 0.0399 0.1226
23 O 0.3710 0.2022 0.1262
24 O 0.2084 0.8760 0.1257
25 O 0.9599 0.6238 0.8758
26 O 0.2927 0.7916 0.8707
27 O 0.1236 0.4534 0.8726
28 O 0.3750 0.7074 0.1218
29 O 0.7100 0.8764 0.1196
30 O 0.5385 0.5344 0.1201
31 O 0.2838 0.2852 0.8708
32 O 0.6195 0.4509 0.8730
33 O 0.4546 0.1170 0.8723
34 O 0.2122 0.8765 0.6244
35 O 0.5388 0.0402 0.6270
36 O 0.3725 0.7103 0.6256
37 Ti 0.8333 0.0032 0.0004
38 Ti 0.6644 0.1627 0.4965
39 Ti 0.0032 0.8333 0.5004
40 Ti 0.3289 0.4971 0.4967
41 Ti 0.1627 0.6644 0.9965
42 Ti 0.4971 0.3289 0.9967
43 Ge 0.0811 0.2481 0.7480
44 Ge 0.9151 0.4161 0.2486
45 Ge 0.2481 0.0811 0.2480
46 Ge 0.4161 0.9151 0.7486
47 Sr 0.7063 0.8752 0.6239
48 Sr 0.6219 0.4536 0.3708
49 Sr 0.5392 0.0412 0.1223
50 Sr 0.9590 0.1255 0.3741
51 Sr 0.8752 0.7063 0.1239
52 Sr 0.7897 0.2889 0.8734
53 Sr 0.2056 0.3716 0.1223
54 Sr 0.1255 0.9590 0.8741
55 Sr 0.0412 0.5392 0.6223
56 Sr 0.4536 0.6219 0.8708
57 Sr 0.3716 0.2056 0.6223
58 Sr 0.2889 0.7897 0.3734
59 Ru 0.7472 0.5821 0.7472
60 Ru 0.5821 0.7472 0.2472
```

## The U that matches a hybrid functional

A hybrid functional removes part of the same self-interaction error as a U does, with no parameter for each element. So one way to fix U is to ask at which value r²SCAN+U leaves the same moment on the open shell as HSE06 does. That moment measures how far the shell's electrons are shared with its neighbours. All these runs have the cell of 60 atoms, a 2×2×1 k-mesh and a cutoff of 500 eV, so that they can be compared directly. The U has Dudarev's form, in which it stands for U − J. The runs at U = 0, 2 eV start from free atoms, like that at 4, as not every step away from it settled. Any other run, and HSE06, goes on from its orbitals. The inputs shown are excerpts, and the cycles shown are the last start's last. HSE06 has PRECFOCK = Fast. In the tables of moments, ion 59 is Ru, ion 60 is Ru.

### r²SCAN+U at U = 0 eV

```
DAV:  25    -0.825723131656E+03    0.13002E-03   -0.19073E-03  5920   0.202E-01    0.441E-01
DAV:  26    -0.825723145554E+03   -0.13898E-04   -0.80764E-05  2830   0.754E-02
   1 F= -.82572315E+03 E0= -.82572315E+03  d E =-.123563E-11  mag=     4.0000

 magnetization (x)
# of ion       s       p       d       f       tot
   59        0.006   0.002   1.358   0.001   1.366
   60        0.006   0.002   1.358   0.001   1.366
```

| Spin | Highest filled level (eV) | Lowest empty level (eV) |
| --- | --- | --- |
| 1 | 6.0945 | 8.7585 |
| 2 | 6.6324 | 7.0554 |

The gap is 7.0554 − (6.6324) = 0.4230 eV.

### r²SCAN+U at U = 2 eV

```
DAV:   4    -0.822137794752E+03   -0.39654E-08   -0.11167E-05  2810   0.261E-02    0.729E-03
DAV:   5    -0.822137795078E+03   -0.32655E-06   -0.82562E-06  2580   0.216E-02
   1 F= -.82213780E+03 E0= -.82213780E+03  d E =-.376284E-19  mag=     4.0000

 magnetization (x)
# of ion       s       p       d       f       tot
   59        0.006   0.002   1.436   0.001   1.445
   60        0.006   0.002   1.436   0.001   1.445
```

| Spin | Highest filled level (eV) | Lowest empty level (eV) |
| --- | --- | --- |
| 1 | 5.7632 | 8.7443 |
| 2 | 6.2748 | 7.3347 |

The gap is 7.3347 − (6.2748) = 1.0599 eV.

### r²SCAN+U at U = 4 eV

```
ENCUT = 500
LASPH = True
LMAXMIX = 6
EDIFF = 5.9999999999999995e-05
ISMEAR = 0
SIGMA = 0.03
ISPIN = 2
LDAU = True
LDAUTYPE = 2
LDAUL = -1 -1 -1 -1 2
LDAUU = 0 0 0 0 4
LDAUJ = 0 0 0 0 0
METAGGA = R2SCAN
ISTART = 1
ICHARG = 0
```

```
DAV:   4    -0.818776615056E+03   -0.14977E-05   -0.11313E-05  2820   0.267E-02    0.628E-03
DAV:   5    -0.818776616309E+03   -0.12538E-05   -0.82689E-06  2790   0.203E-02
   1 F= -.81877662E+03 E0= -.81877662E+03  d E =-.627342E-18  mag=     4.0000

 magnetization (x)
# of ion       s       p       d       f       tot
   59        0.007   0.003   1.512   0.001   1.523
   60        0.007   0.003   1.512   0.001   1.523
```

| Spin | Highest filled level (eV) | Lowest empty level (eV) |
| --- | --- | --- |
| 1 | 5.4290 | 8.7258 |
| 2 | 5.8686 | 7.6109 |

The gap is 7.6109 − (5.8686) = 1.7423 eV.

### r²SCAN+U at U = 6 eV

```
DAV:  14    -0.815594868639E+03    0.21640E-03   -0.11069E-03  6030   0.120E-01    0.398E-01
DAV:  15    -0.815594877573E+03   -0.89341E-05   -0.15524E-04  3130   0.690E-02
   1 F= -.81559488E+03 E0= -.81559488E+03  d E =-.498458E-20  mag=     4.0000

 magnetization (x)
# of ion       s       p       d       f       tot
   59        0.007   0.004   1.584   0.001   1.597
   60        0.007   0.004   1.584   0.001   1.597
```

| Spin | Highest filled level (eV) | Lowest empty level (eV) |
| --- | --- | --- |
| 1 | 5.2842 | 8.7145 |
| 2 | 5.4827 | 7.8550 |

The gap is 7.8550 − (5.4827) = 2.3723 eV.

### r²SCAN+U at U = 8 eV

```
DAV:  16    -0.812573319290E+03   -0.83152E-04   -0.74181E-04  5140   0.940E-02    0.220E-01
DAV:  17    -0.812573285042E+03    0.34247E-04   -0.69055E-05  2590   0.649E-02
   1 F= -.81257329E+03 E0= -.81257329E+03  d E =-.144140E-30  mag=     4.0000

 magnetization (x)
# of ion       s       p       d       f       tot
   59        0.008   0.005   1.650   0.002   1.665
   60        0.008   0.005   1.650   0.002   1.665
```

| Spin | Highest filled level (eV) | Lowest empty level (eV) |
| --- | --- | --- |
| 1 | 5.2973 | 8.7097 |
| 2 | 5.3237 | 8.0495 |

The gap is 8.0495 − (5.3237) = 2.7258 eV.

### r²SCAN+U at U = 10 eV

```
DAV:  15    -0.809698375406E+03    0.73775E-04   -0.17175E-03  6180   0.129E-01    0.176E-01
DAV:  16    -0.809698378217E+03   -0.28110E-05   -0.72461E-05  2690   0.730E-02
   1 F= -.80969838E+03 E0= -.80969838E+03  d E =-.671525E-24  mag=     4.0000

 magnetization (x)
# of ion       s       p       d       f       tot
   59        0.008   0.005   1.710   0.002   1.725
   60        0.008   0.005   1.710   0.002   1.725
```

| Spin | Highest filled level (eV) | Lowest empty level (eV) |
| --- | --- | --- |
| 1 | 5.3054 | 8.7060 |
| 2 | 5.3280 | 8.1887 |

The gap is 8.1887 − (5.3280) = 2.8607 eV.

### HSE06

```
ENCUT = 500
LASPH = True
LMAXMIX = 6
EDIFF = 0.00023999999999999998
ISMEAR = 0
SIGMA = 0.03
ISPIN = 2
GGA = PE
LHFCALC = True
HFSCREEN = 0.20787
PRECFOCK = Fast
ISTART = 1
ICHARG = 0
```

```
DAV:   4    -0.611573666382E+03    0.13555E-04   -0.57374E-05  2400   0.648E-02    0.725E-02
DAV:   5    -0.611573661588E+03    0.47940E-05   -0.52560E-05  2352   0.564E-02
   1 F= -.61157366E+03 E0= -.61157366E+03  d E =-.285260E-47  mag=     4.0000

 magnetization (x)
# of ion       s       p       d       f       tot
   59        0.006   0.004   1.426   0.000   1.435
   60        0.006   0.004   1.426   0.000   1.435
```

| Spin | Highest filled level (eV) | Lowest empty level (eV) |
| --- | --- | --- |
| 1 | 5.2114 | 9.1799 |
| 2 | 5.6963 | 7.4507 |

The gap is 7.4507 − (5.6963) = 1.7544 eV.

### Matching

The gap matches HSE06's at U = 4 + 2 × (1.7544 − 1.7423) / (2.3723 − 1.7423) = 4.04 eV. Between those runs, 0.1 eV of gap is worth 0.32 eV of U.

The gap reaches half of HSE06's at U = 0 + 2 × (0.8772 − 0.4230) / (1.0599 − 0.4230) = 1.43 eV. No shell that gets a U is given a lower one, so that the crystal stays clearly an insulator, as it is in HSE06.

Ru's mean moment is 1.4260 μB in HSE06, and 1.3580 and 1.4360 at U = 0 and 2 eV. So U = 0 + 2 × (1.4260 − 1.3580) / (1.4360 − 1.3580) = 1.74 eV. Atom by atom the same working gives 1.74, 1.74, and those that match have a standard deviation of 0.00 eV. The moment changes by 0.0390 μB per eV there, so its last printed digit is worth 0.03 eV. In quadrature these give ± 0.03 eV, which is numerical only.

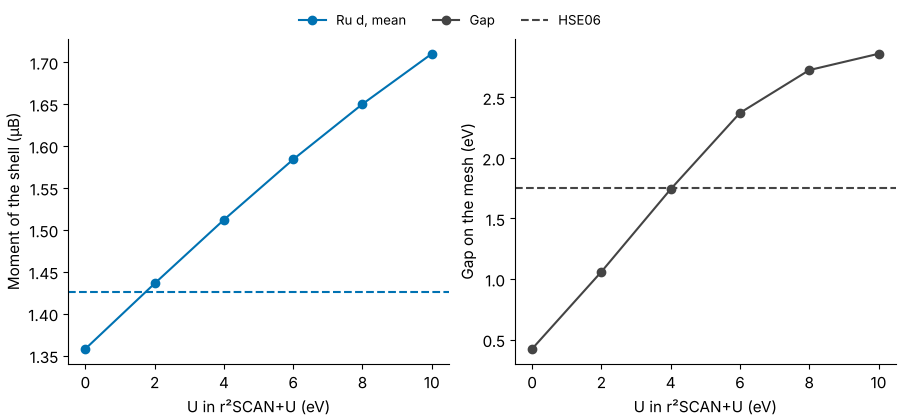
The open shell's moment (left) and the gap (right) in r²SCAN+U against U. The dashed lines are HSE06's values on the same cell and k-mesh.

## Linear response

The exact energy is straight between whole numbers of electrons, and a semilocal functional's is curved. DFT+U assumes that the same should hold for one shell. Linear response measures that curvature. The levels of one atom's shell are lowered by a small amount α, and the shell's electrons N are counted. With the density held the answer is χ₀ = dN/dα, which comes from the orbitals mixing anew, and in a metal also from their refilling. Once the density is self-consistent it is χ, which the electrons' repulsion has made smaller. Then U = 1/χ − 1/χ₀. In VASP the shift is LDAUTYPE = 3, whose LDAUU and LDAUJ lower the two spins' levels. It can't be joined with a U, so the state that answers is plain r²SCAN's. A meta-GGA's potential depends on the kinetic-energy density too, so that is held along with the density. The occupation matrices are held with them, which is why the bare count is read from the table of charges. Only the shifted atom's own answer is inverted, and not the matrix over all sites.

### Ru (atom 59), in a cell of 60 atoms

The cell is the primitive one, which puts the shifted atom's nearest image 9.47 Å away, and the k-mesh is 2×2×2. The shifted atom is made a species of its own, so these outputs number the ions anew, with it as ion 1. Of the other Ru, ion 60 lies 5.46 Å from it.

The main lines of the ground state's input and its cycles, both from its last start if it needed several, the shell's occupation matrix for each spin, and the charges and moments:

```
ENCUT = 500
LASPH = True
LMAXMIX = 6
EDIFF = 1.2e-06
ISMEAR = 0
SIGMA = 0.03
ISPIN = 2
METAGGA = R2SCAN
LDAU = True
LDAUTYPE = 3
LDAUL = 2 -1 -1 -1 -1 2
LDAUU = 0 0 0 0 0 0
LDAUJ = 0 0 0 0 0 0
ISTART = 0
ICHARG = 2
```

```
       N       E                     dE             d eps       ncg     rms          rms(c)
DAV:   1     0.100142771548E+05    0.10014E+05   -0.20560E+05 13905   0.279E+03
DAV:   2     0.190249750382E+04   -0.81118E+04   -0.73887E+04 12615   0.128E+03
DAV:   3    -0.629639595137E+03   -0.25321E+04   -0.23423E+04 17535   0.515E+02
DAV:   4    -0.109546573274E+04   -0.46583E+03   -0.45373E+03 19005   0.283E+02
DAV:   5    -0.114853422432E+04   -0.53068E+02   -0.52261E+02 20160   0.105E+02
DAV:   6    -0.115466036686E+04   -0.61261E+01   -0.60303E+01 20055   0.397E+01    0.787E+01
DAV:   7    -0.856657407872E+03    0.29800E+03   -0.11221E+02 17775   0.523E+01    0.511E+01
DAV:   8    -0.827661623016E+03    0.28996E+02   -0.25560E+02 18825   0.612E+01    0.387E+01
DAV:   9    -0.826545201754E+03    0.11164E+01   -0.28244E+01 18255   0.323E+01    0.346E+01
DAV:  10    -0.826504859608E+03    0.40342E-01   -0.22804E+00 20160   0.645E+00    0.317E+01
DAV:  11    -0.826248494567E+03    0.25637E+00   -0.32537E-01 18750   0.415E+00    0.304E+01
DAV:  12    -0.826364017165E+03   -0.11552E+00   -0.56222E+00 17250   0.139E+01    0.253E+01
DAV:  13    -0.825852661419E+03    0.51136E+00   -0.16151E+00 17535   0.686E+00    0.204E+01
DAV:  14    -0.825827766250E+03    0.24895E-01   -0.93746E-01 18375   0.439E+00    0.121E+01
DAV:  15    -0.825885479566E+03   -0.57713E-01   -0.13001E-01 18780   0.143E+00    0.130E+01
DAV:  16    -0.825825652591E+03    0.59827E-01   -0.98154E-02 17265   0.195E+00    0.694E+00
DAV:  17    -0.825825314193E+03    0.33840E-03   -0.23154E-01 17355   0.241E+00    0.122E+00
DAV:  18    -0.825821156278E+03    0.41579E-02   -0.30236E-02 17745   0.976E-01    0.855E-01
DAV:  19    -0.825820461716E+03    0.69456E-03   -0.14377E-02 17730   0.445E-01    0.671E-01
DAV:  20    -0.825820833748E+03   -0.37203E-03   -0.19220E-03 19020   0.178E-01    0.693E-01
DAV:  21    -0.825821043456E+03   -0.20971E-03   -0.95911E-04 16620   0.157E-01    0.274E-01
DAV:  22    -0.825821120988E+03   -0.77532E-04   -0.81944E-04 18510   0.136E-01    0.409E-01
DAV:  23    -0.825821104227E+03    0.16761E-04   -0.31212E-04 18015   0.101E-01    0.363E-02
DAV:  24    -0.825821097267E+03    0.69603E-05   -0.10439E-04 18525   0.396E-02    0.575E-02
DAV:  25    -0.825821103893E+03   -0.66263E-05   -0.47740E-05 16470   0.342E-02    0.978E-02
DAV:  26    -0.825821104086E+03   -0.19284E-06   -0.11769E-05 15285   0.158E-02
   1 F= -.82582110E+03 E0= -.82582110E+03  d E =-.413965E-16  mag=     4.0000
```

```
spin component  1
  0.6823 -0.2266 -0.0068  0.0076  0.0007
 -0.2266  0.5230  0.0053  0.0025 -0.0052
 -0.0068  0.0053  0.8457 -0.0004  0.0058
  0.0076  0.0025 -0.0004  0.5207  0.2353
  0.0007 -0.0052  0.0058  0.2353  0.6818
spin component  2
  0.4544 -0.0767  0.1506 -0.0488 -0.0851
 -0.0767  0.3936 -0.1076  0.0506  0.0495
  0.1506 -0.1076  0.4208 -0.0752 -0.1094
 -0.0488  0.0506 -0.0752  0.3136 -0.0063
 -0.0851  0.0495 -0.1094 -0.0063  0.3116
```

```
 total charge
# of ion       s       p       d       f       tot
    1        2.169   6.302   5.095   0.102  13.668
   60        2.169   6.302   5.095   0.102  13.668

 magnetization (x)
# of ion       s       p       d       f       tot
    1        0.006   0.002   1.354   0.001   1.362
   60        0.006   0.002   1.354   0.001   1.362
```

The two traces add to 3.2535 + 1.8940 = 5.1475 d electrons. The table of charges is a slightly different projection, and has 5.095. A run with the density held has this input, and a self-consistent one ICHARG = 1 in place of 11:

```
ENCUT = 500
LASPH = True
LMAXMIX = 6
EDIFF = 1.2e-06
ISMEAR = 0
SIGMA = 0.03
ISPIN = 2
METAGGA = R2SCAN
LDAU = True
LDAUTYPE = 3
LDAUL = 2 -1 -1 -1 -1 2
LDAUU = 0.1 0.0 0.0 0.0 0.0 0.0
LDAUJ = 0.1 0.0 0.0 0.0 0.0 0.0
ISTART = 1
ICHARG = 11
```

With the density held, and LDAUU = 0 and LDAUJ = 0, which should give back the ground state:

```
DAV:   5    -0.825821095304E+03   -0.43132E-07   -0.43336E-07  7110   0.495E-03
DAV:   6    -0.825821095337E+03   -0.32283E-07   -0.32253E-07  7020   0.434E-03
   1 F= -.82582110E+03 E0= -.82582110E+03  d E =-.373724E-21  mag=     4.0000

 total charge
# of ion       s       p       d       f       tot
    1        2.169   6.302   5.095   0.102  13.668
   60        2.169   6.302   5.095   0.102  13.668

 magnetization (x)
# of ion       s       p       d       f       tot
    1        0.006   0.002   1.354   0.001   1.362
   60        0.006   0.002   1.354   0.001   1.362
```

With the density held, and LDAUU = 0.1 and LDAUJ = 0.1:

```
DAV:   5    -0.826338424883E+03   -0.80909E-07   -0.80090E-07  7200   0.567E-03
DAV:   6    -0.826338424939E+03   -0.55428E-07   -0.55744E-07  6975   0.548E-03
   1 F= -.82633842E+03 E0= -.82633842E+03  d E =-.165069E-12  mag=     4.0000

 total charge
# of ion       s       p       d       f       tot
    1        2.169   6.302   5.147   0.102  13.720
   60        2.169   6.302   5.079   0.102  13.651

 magnetization (x)
# of ion       s       p       d       f       tot
    1        0.006   0.002   1.329   0.001   1.337
   60        0.006   0.002   1.370   0.001   1.378
```

With the density held, and LDAUU = -0.1 and LDAUJ = -0.1:

```
DAV:   5    -0.825308983477E+03   -0.88279E-07   -0.88650E-07  7155   0.595E-03
DAV:   6    -0.825308983540E+03   -0.62755E-07   -0.62696E-07  6975   0.562E-03
   1 F= -.82530898E+03 E0= -.82530898E+03  d E =-.174577E-13  mag=     4.0000

 total charge
# of ion       s       p       d       f       tot
    1        2.169   6.302   5.043   0.102  13.616
   60        2.169   6.302   5.112   0.102  13.684

 magnetization (x)
# of ion       s       p       d       f       tot
    1        0.006   0.002   1.379   0.001   1.387
   60        0.006   0.002   1.338   0.001   1.346
```

Self-consistent, with LDAUU = 0.1 and LDAUJ = 0.1:

```
DAV:   9    -0.826336429385E+03   -0.85980E-07   -0.42349E-07  7095   0.534E-03    0.941E-04
DAV:  10    -0.826336429478E+03   -0.92477E-07   -0.28142E-07  6975   0.396E-03
   1 F= -.82633643E+03 E0= -.82633643E+03  d E =-.684133E-19  mag=     4.0000

spin component  1
  0.6828 -0.2263 -0.0067  0.0076  0.0007
 -0.2263  0.5237  0.0053  0.0025 -0.0051
 -0.0067  0.0053  0.8460 -0.0004  0.0058
  0.0076  0.0025 -0.0004  0.5214  0.2350
  0.0007 -0.0051  0.0058  0.2350  0.6824
spin component  2
  0.4567 -0.0776  0.1504 -0.0487 -0.0849
 -0.0776  0.3953 -0.1075  0.0505  0.0494
  0.1504 -0.1075  0.4231 -0.0756 -0.1099
 -0.0487  0.0505 -0.0756  0.3149 -0.0059
 -0.0849  0.0494 -0.1099 -0.0059  0.3131
```

The traces are 3.2563 + 1.9031 = 5.1594.

Self-consistent, with LDAUU = -0.1 and LDAUJ = -0.1:

```
DAV:   9    -0.825306987094E+03   -0.64945E-07   -0.40349E-07  7200   0.508E-03    0.769E-04
DAV:  10    -0.825306987127E+03   -0.33135E-07   -0.26349E-07  6930   0.389E-03
   1 F= -.82530699E+03 E0= -.82530699E+03  d E =-.821727E-15  mag=     4.0000

spin component  1
  0.6817 -0.2269 -0.0068  0.0077  0.0007
 -0.2269  0.5222  0.0053  0.0025 -0.0052
 -0.0068  0.0053  0.8453 -0.0004  0.0058
  0.0077  0.0025 -0.0004  0.5199  0.2356
  0.0007 -0.0052  0.0058  0.2356  0.6813
spin component  2
  0.4521 -0.0760  0.1509 -0.0489 -0.0853
 -0.0760  0.3919 -0.1078  0.0507  0.0496
  0.1509 -0.1078  0.4183 -0.0749 -0.1089
 -0.0489  0.0507 -0.0749  0.3122 -0.0067
 -0.0853  0.0496 -0.1089 -0.0067  0.3099
```

The traces are 3.2504 + 1.8844 = 5.1348.

With the density held, and LDAUU = 0.05 and LDAUJ = 0.05:

```
DAV:   5    -0.826079107864E+03   -0.56993E-07   -0.56489E-07  7155   0.493E-03
DAV:   6    -0.826079107905E+03   -0.40454E-07   -0.40818E-07  6975   0.455E-03
   1 F= -.82607911E+03 E0= -.82607911E+03  d E =-.165163E-14  mag=     4.0000

 total charge
# of ion       s       p       d       f       tot
    1        2.169   6.302   5.121   0.102  13.694
   60        2.169   6.302   5.087   0.102  13.660

 magnetization (x)
# of ion       s       p       d       f       tot
    1        0.006   0.002   1.341   0.001   1.349
   60        0.006   0.002   1.362   0.001   1.370
```

With the density held, and LDAUU = -0.05 and LDAUJ = -0.05:

```
DAV:   5    -0.825564386185E+03   -0.62777E-07   -0.62835E-07  7110   0.526E-03
DAV:   6    -0.825564386230E+03   -0.45678E-07   -0.45499E-07  6930   0.468E-03
   1 F= -.82556439E+03 E0= -.82556439E+03  d E =-.234712E-17  mag=     4.0000

 total charge
# of ion       s       p       d       f       tot
    1        2.169   6.302   5.069   0.102  13.642
   60        2.169   6.302   5.103   0.102  13.676

 magnetization (x)
# of ion       s       p       d       f       tot
    1        0.006   0.002   1.367   0.001   1.374
   60        0.006   0.002   1.346   0.001   1.354
```

Self-consistent, with LDAUU = 0.05 and LDAUJ = 0.05:

```
DAV:   9    -0.826078609453E+03   -0.54562E-07   -0.31746E-07  7065   0.447E-03    0.612E-04
DAV:  10    -0.826078609513E+03   -0.60216E-07   -0.21234E-07  6975   0.331E-03
   1 F= -.82607861E+03 E0= -.82607861E+03  d E =-.245887E-18  mag=     4.0000

spin component  1
  0.6825 -0.2264 -0.0068  0.0076  0.0007
 -0.2264  0.5234  0.0053  0.0025 -0.0051
 -0.0068  0.0053  0.8458 -0.0004  0.0058
  0.0076  0.0025 -0.0004  0.5210  0.2351
  0.0007 -0.0051  0.0058  0.2351  0.6821
spin component  2
  0.4556 -0.0772  0.1506 -0.0488 -0.0850
 -0.0772  0.3944 -0.1076  0.0506  0.0495
  0.1506 -0.1076  0.4219 -0.0754 -0.1096
 -0.0488  0.0506 -0.0754  0.3142 -0.0061
 -0.0850  0.0495 -0.1096 -0.0061  0.3123
```

The traces are 3.2548 + 1.8984 = 5.1532.

Self-consistent, with LDAUU = -0.05 and LDAUJ = -0.05:

```
DAV:   9    -0.825563888385E+03   -0.10837E-06   -0.28632E-07  7110   0.413E-03    0.724E-04
DAV:  10    -0.825563888484E+03   -0.98553E-07   -0.19658E-07  6930   0.320E-03
   1 F= -.82556389E+03 E0= -.82556389E+03  d E =-.289127E-16  mag=     4.0000

spin component  1
  0.6820 -0.2267 -0.0068  0.0076  0.0007
 -0.2267  0.5226  0.0053  0.0025 -0.0052
 -0.0068  0.0053  0.8455 -0.0004  0.0058
  0.0076  0.0025 -0.0004  0.5203  0.2355
  0.0007 -0.0052  0.0058  0.2355  0.6816
spin component  2
  0.4533 -0.0764  0.1508 -0.0489 -0.0852
 -0.0764  0.3928 -0.1077  0.0507  0.0496
  0.1508 -0.1077  0.4195 -0.0751 -0.1091
 -0.0489  0.0507 -0.0751  0.3129 -0.0065
 -0.0852  0.0496 -0.1091 -0.0065  0.3107
```

The traces are 3.2520 + 1.8892 = 5.1412.

With the density held, and LDAUU = 0.1 and LDAUJ = -0.1:

```
DAV:   5    -0.825959664164E+03   -0.86664E-07   -0.86695E-07  7200   0.588E-03
DAV:   6    -0.825959664225E+03   -0.61045E-07   -0.60978E-07  6930   0.563E-03
   1 F= -.82595966E+03 E0= -.82595966E+03  d E =-.174609E-13  mag=     4.0000

 total charge
# of ion       s       p       d       f       tot
    1        2.169   6.302   5.070   0.102  13.642
   60        2.169   6.302   5.112   0.102  13.684

 magnetization (x)
# of ion       s       p       d       f       tot
    1        0.006   0.002   1.406   0.001   1.414
   60        0.006   0.002   1.337   0.001   1.345
```

With the density held, and LDAUU = -0.1 and LDAUJ = 0.1:

```
DAV:   5    -0.825687744196E+03   -0.82364E-07   -0.82049E-07  7155   0.574E-03
DAV:   6    -0.825687744254E+03   -0.57247E-07   -0.57463E-07  7020   0.547E-03
   1 F= -.82568774E+03 E0= -.82568774E+03  d E =-.165097E-12  mag=     4.0000

 total charge
# of ion       s       p       d       f       tot
    1        2.169   6.302   5.120   0.102  13.693
   60        2.169   6.302   5.079   0.102  13.651

 magnetization (x)
# of ion       s       p       d       f       tot
    1        0.006   0.002   1.302   0.001   1.310
   60        0.006   0.002   1.371   0.001   1.378
```

Self-consistent, with LDAUU = 0.1 and LDAUJ = -0.1:

```
DAV:   9    -0.825959869988E+03    0.52911E-07   -0.44561E-07  7200   0.494E-03    0.123E-03
DAV:  10    -0.825959869940E+03    0.48596E-07   -0.29784E-07  7200   0.437E-03
   1 F= -.82595987E+03 E0= -.82595987E+03  d E =-.456779E-11  mag=     4.0000

spin component  1
  0.6871 -0.2247 -0.0064  0.0074  0.0005
 -0.2247  0.5291  0.0050  0.0026 -0.0050
 -0.0064  0.0050  0.8489 -0.0006  0.0055
  0.0074  0.0026 -0.0006  0.5267  0.2331
  0.0005 -0.0050  0.0055  0.2331  0.6864
spin component  2
  0.4466 -0.0739  0.1508 -0.0489 -0.0854
 -0.0739  0.3880 -0.1076  0.0507  0.0496
  0.1508 -0.1076  0.4125 -0.0738 -0.1074
 -0.0489  0.0507 -0.0738  0.3092 -0.0075
 -0.0854  0.0496 -0.1074 -0.0075  0.3064
```

The traces are 3.2782 + 1.8627 = 5.1409.

Self-consistent, with LDAUU = -0.1 and LDAUJ = 0.1:

```
DAV:   9    -0.825687959483E+03   -0.25940E-06   -0.42933E-07  7200   0.488E-03    0.121E-03
DAV:  10    -0.825687959665E+03   -0.18163E-06   -0.28694E-07  7200   0.424E-03
   1 F= -.82568796E+03 E0= -.82568796E+03  d E =-.105006E-20  mag=     4.0000

spin component  1
  0.6773 -0.2283 -0.0072  0.0079  0.0009
 -0.2283  0.5169  0.0056  0.0024 -0.0053
 -0.0072  0.0056  0.8422 -0.0002  0.0061
  0.0079  0.0024 -0.0002  0.5146  0.2374
  0.0009 -0.0053  0.0061  0.2374  0.6772
spin component  2
  0.4624 -0.0797  0.1500 -0.0486 -0.0845
 -0.0797  0.3993 -0.1073  0.0504  0.0493
  0.1500 -0.1073  0.4290 -0.0767 -0.1114
 -0.0486  0.0504 -0.0767  0.3180 -0.0051
 -0.0845  0.0493 -0.1114 -0.0051  0.3167
```

The traces are 3.2282 + 1.9254 = 5.1536.

For shifts of ±0.1 eV, χ₀ = (5.147 − 5.043) / 0.2 = 0.52000 and χ = (5.1594 − 5.1348) / 0.2 = 0.12300 electrons per eV. So U = 1/χ − 1/χ₀ = 8.13 − 1.92 = 6.21 eV, which the rounding of the printed numbers leaves uncertain by 0.04.

The energy falls by Nα + χα²/2, so the last cycles' energies give the same quantities by another road: χ₀ = (2 × (-825.8210953) − (-826.3384249) − (-825.3089835)) / 0.1² = 0.52178, and χ = (2 × (-825.8211041) − (-826.3364295) − (-825.3069871)) / 0.1² = 0.12084. From these U = 6.36 eV.

For shifts of ±0.05 eV, χ₀ = (5.121 − 5.069) / 0.1 = 0.52000 and χ = (5.1532 − 5.1412) / 0.1 = 0.12000 electrons per eV. So U = 1/χ − 1/χ₀ = 8.33 − 1.92 = 6.41 eV, which the rounding of the printed numbers leaves uncertain by 0.09.

The energy falls by Nα + χα²/2, so the last cycles' energies give the same quantities by another road: χ₀ = (2 × (-825.8210953) − (-826.0791079) − (-825.5643862)) / 0.05² = 0.52138, and χ = (2 × (-825.8211041) − (-826.0786095) − (-825.5638885)) / 0.05² = 0.11593. From these U = 6.71 eV.

For Hund's J the two spins are counted apart. With the density held they are half the sum and half the difference of the charge and the moment.

| Run | Lowering of ↑ (eV) | Of ↓ (eV) | ↑ electrons | ↓ electrons |
| --- | --- | --- | --- | --- |
| bare | 0.1 | 0.1 | 3.2380 | 1.9090 |
| bare | -0.1 | -0.1 | 3.2110 | 1.8320 |
| bare | 0.1 | -0.1 | 3.2380 | 1.8320 |
| bare | -0.1 | 0.1 | 3.2110 | 1.9090 |
| screened | 0.1 | 0.1 | 3.2563 | 1.9031 |
| screened | -0.1 | -0.1 | 3.2504 | 1.8844 |
| screened | 0.1 | -0.1 | 3.2782 | 1.8627 |
| screened | -0.1 | 0.1 | 3.2282 | 1.9254 |

Half the sum of the two kinds of shift's slopes is the answer to ↑ alone, and half their difference that to ↓ alone. With a row for each spin that answers and a column for each that is shifted, χ₀ = [[0.1350, 0.0000], [0.0000, 0.3850]] and χ = [[0.1397, -0.1102], [-0.1100, 0.2035]]. Then f = χ⁻¹ − χ₀⁻¹ = [[5.07, 6.76], [6.74, 5.97]] eV, and J = (f↑↓ + f↓↑ − f↑↑ − f↓↓) / 4 = 0.62 eV. With no numerical error f↑↓ and f↓↑ would be equal. That formula weighs the two spins equally. Under opposite shifts they really change by a = 0.2500 and b = -0.3135 per eV, and with those weights J = −((f↑↑ − f↓↑)a + (f↑↓ − f↓↓)b) / (2(a − b)) = 0.59 eV. The latter is the one quoted, and moving the printed numbers at random by their rounding moves it by 0.015 eV.

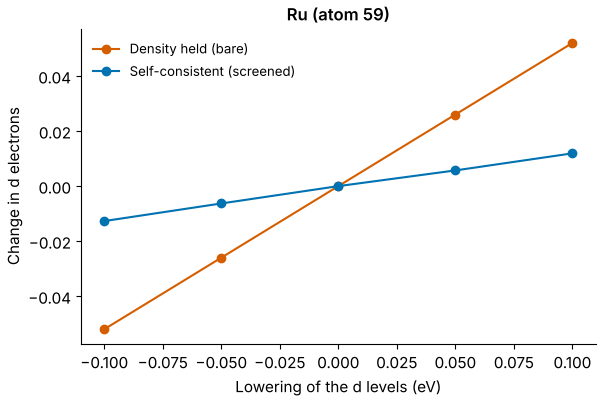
The electrons that one atom's shell gains as its levels are lowered, in the cell of 60 atoms. U is the inverse slope of the screened line less that of the bare one.

### Results of the linear response

Ru (atom 59) has U = 6.21 eV in the cell of 60 atoms, from the counts. Its errors are 0.04 eV from the printed digits, 0.15 eV from the difference between counts and energies, 0.35 eV from halving the shift (by the energies), or 0.38 eV in quadrature. Its J is 0.59 ± 0.03 eV, with 0.01 from the printed digits, 0.02 from the weighting of the spins.

## The U that is adopted

All of this crystal's polymorphs share one U for each element, so that their results can be compared. It was fixed on polymorph F1, and is rounded to 0.1 eV. Ru takes the U that matches HSE06's moment, since a d shell's sharing of electrons with its neighbours sets bond lengths and magnetic couplings.

| Element | U (eV) | Fixed by |
| --- | --- | --- |
| Ru | 1.7 | HSE06's moment |

## Wall times of this state's scan and responses

```
VASP, r²SCAN+U at U = 4 eV, begun from free atoms: 60 atoms, 2×2×1 k-mesh, 1063 s with any restarts, on 60 CPU cores (Intel(R) Xeon(R) Processor)
VASP, r²SCAN+U at U = 2 eV, begun from free atoms: 60 atoms, 2×2×1 k-mesh, 1374 s with any restarts, on 60 CPU cores (Intel(R) Xeon(R) Processor)
VASP, r²SCAN+U at U = 0 eV, begun from free atoms: 60 atoms, 2×2×1 k-mesh, 264 s with any restarts, on 60 CPU cores (AMD EPYC)
VASP, r²SCAN+U at U = 6 eV, begun from another U's orbitals: 60 atoms, 2×2×1 k-mesh, 215 s with any restarts, on 60 CPU cores (Intel(R) Xeon(R) Processor)
VASP, r²SCAN+U at U = 8 eV, begun from another U's orbitals: 60 atoms, 2×2×1 k-mesh, 238 s with any restarts, on 60 CPU cores (Intel(R) Xeon(R) Processor)
VASP, r²SCAN+U at U = 10 eV, begun from another U's orbitals: 60 atoms, 2×2×1 k-mesh, 220 s with any restarts, on 60 CPU cores (Intel(R) Xeon(R) Processor)
VASP, HSE06, begun from r²SCAN+U's orbitals: 60 atoms, 2×2×1 k-mesh, 4553 s with any restarts, on 48 CPU cores (Intel(R) Xeon(R) Processor)
VASP, r²SCAN's ground state, from free atoms: 60 atoms, 2×2×2 k-mesh, 2009 s with any restarts, on 60 CPU cores
VASP, r²SCAN, with the density held, after a shift of 0 eV on atom 59: 60 atoms, 2×2×2 k-mesh, 257 s with any restarts, on 60 CPU cores
VASP, r²SCAN, with the density held, after a shift of 0.1 eV on atom 59: 60 atoms, 2×2×2 k-mesh, 314 s with any restarts, on 60 CPU cores
VASP, r²SCAN, with the density held, after a shift of -0.1 eV on atom 59: 60 atoms, 2×2×2 k-mesh, 332 s with any restarts, on 60 CPU cores
VASP, r²SCAN, self-consistent, after a shift of 0.1 eV on atom 59: 60 atoms, 2×2×2 k-mesh, 595 s with any restarts, on 60 CPU cores
VASP, r²SCAN, self-consistent, after a shift of -0.1 eV on atom 59: 60 atoms, 2×2×2 k-mesh, 589 s with any restarts, on 60 CPU cores
VASP, r²SCAN, with the density held, after a shift of 0.05 eV on atom 59: 60 atoms, 2×2×2 k-mesh, 301 s with any restarts, on 60 CPU cores
VASP, r²SCAN, with the density held, after a shift of -0.05 eV on atom 59: 60 atoms, 2×2×2 k-mesh, 312 s with any restarts, on 60 CPU cores
VASP, r²SCAN, self-consistent, after a shift of 0.05 eV on atom 59: 60 atoms, 2×2×2 k-mesh, 570 s with any restarts, on 60 CPU cores
VASP, r²SCAN, self-consistent, after a shift of -0.05 eV on atom 59: 60 atoms, 2×2×2 k-mesh, 550 s with any restarts, on 60 CPU cores
VASP, r²SCAN, with the density held, after opposite shifts of 0.1 eV on atom 59: 60 atoms, 2×2×2 k-mesh, 314 s with any restarts, on 60 CPU cores
VASP, r²SCAN, with the density held, after opposite shifts of -0.1 eV on atom 59: 60 atoms, 2×2×2 k-mesh, 320 s with any restarts, on 60 CPU cores
VASP, r²SCAN, self-consistent, after opposite shifts of 0.1 eV on atom 59: 60 atoms, 2×2×2 k-mesh, 635 s with any restarts, on 60 CPU cores
VASP, r²SCAN, self-consistent, after opposite shifts of -0.1 eV on atom 59: 60 atoms, 2×2×2 k-mesh, 623 s with any restarts, on 60 CPU cores
```

## Limits

The open shells' moments start parallel. That need not be the lowest spin order, so gaps in another order or on another k-mesh will differ. There is no spin–orbit coupling, and the atoms are held where r²SCAN+rVV10 put them. The runs leave out rVV10. A U belongs to the projectors on which it acts, here those of VASP's Ru_sv_GW, and doesn't carry over to another code or another PAW file. Only the atoms named were shifted. Any other kind of site may answer differently, which the errors leave out. A matched U is a fit to HSE06, and the linear response's is a curvature of r²SCAN's energy, so the two need not agree, and neither's error covers their difference. The response is from one cell only, whose size is untested, for Ru (atom 59).
